# Piezoelectricity, polarisation and second harmonics: BaSrHgPbO4, polymorph F1

The nominal charges in BaSrHgPbO4 are Ba +2, Sr +2, Hg +2, Pb +2 and O -2.

The state of this polymorph that was run is F1-1.

## Strained cells

The point group m has no inversion centre, so a strain can polarise the crystal. The relaxed cell was strained in each of the six ways, in both senses, with the atoms held at their fractional places. Each cell gave its polarisation as a Berry phase, its stress and its forces, in r²SCAN+rVV10 in our DFT code, on a mesh of 8×5×4 k-points. Shears are engineering strains, and a positive stress is a tension. The phases are along the cell's three vectors, in cycles, and only their changes mean anything. For each cell our DFT code printed the axis, the mesh, and the electronic, ionic and total phases, and returned the stress in GPa, as xx, yy, zz, yz, xz and xy, and the forces in eV/Å:

```
strain xx +1%
b1 8×5×4 0.19550582 44.78258475 44.97809057
b2 8×5×4 0.80348764 36.63580877 37.43929640
b3 8×5×4 0.39100592 37.56516950 37.95617542
stress 0.9620 0.5364 0.4923 0.0000 0.1200 0.0000
O1 0.01982 0.00000 -0.01257
O2 0.00197 0.00000 0.00292
O3 -0.02941 0.00000 0.02578
O4 0.05362 0.00000 -0.01737
Sr1 -0.02224 0.00000 -0.01398
Ba1 0.04424 0.00000 -0.02483
Hg1 0.00135 0.00000 0.00364
Pb1 -0.06935 0.00000 0.03639

strain xx -1%
b1 8×5×4 0.19537057 44.78258475 44.97795532
b2 8×5×4 0.80128188 36.63580877 37.43709065
b3 8×5×4 0.39073375 37.56516950 37.95590325
stress -0.9916 -0.5824 -0.5077 0.0000 -0.1220 0.0000
O1 -0.01729 0.00000 0.01329
O2 -0.00392 0.00000 -0.00607
O3 0.02403 0.00001 -0.02860
O4 -0.04980 0.00000 0.01732
Sr1 0.02566 0.00000 0.01094
Ba1 -0.04638 0.00000 0.02632
Hg1 -0.00806 0.00000 0.00373
Pb1 0.07576 0.00000 -0.03694

strain yy +1%
b1 8×5×4 0.19693255 44.78258475 44.97951730
b2 8×5×4 0.80392718 36.63580877 37.43973595
b3 8×5×4 0.39385910 37.56516950 37.95902860
stress 0.5383 1.1144 0.4233 0.0000 -0.0835 0.0000
O1 0.02093 -0.00001 -0.03371
O2 0.00275 0.00001 0.01362
O3 -0.05599 0.00000 0.01521
O4 0.08229 0.00000 -0.01196
Sr1 -0.01576 0.00000 0.02376
Ba1 0.03680 0.00000 -0.05277
Hg1 0.00621 0.00000 0.01110
Pb1 -0.07722 0.00000 0.03475

strain yy -1%
b1 8×5×4 0.19392110 44.78258475 44.97650585
b2 8×5×4 0.80082855 36.63580877 37.43663732
b3 8×5×4 0.38783519 37.56516950 37.95300469
stress -0.5807 -1.1865 -0.4264 0.0000 0.1033 0.0000
O1 -0.02292 -0.00001 0.03516
O2 -0.00238 0.00001 -0.01777
O3 0.05576 0.00000 -0.01658
O4 -0.08558 0.00000 0.01055
Sr1 0.01868 0.00000 -0.02973
Ba1 -0.04065 0.00000 0.05835
Hg1 -0.01323 0.00000 -0.00414
Pb1 0.09032 0.00000 -0.03585

strain zz +1%
b1 8×5×4 0.19402947 44.78258475 44.97661422
b2 8×5×4 0.79779645 36.63580877 37.43360522
b3 8×5×4 0.38805272 37.56516950 37.95322222
stress 0.4865 0.4131 2.6287 0.0000 0.2457 0.0000
O1 0.03741 -0.00001 0.27181
O2 -0.03538 0.00001 -0.26164
O3 -0.00850 0.00000 -0.15129
O4 -0.01140 0.00000 -0.01048
Sr1 -0.02515 0.00000 -0.00203
Ba1 0.05373 0.00000 -0.05236
Hg1 0.00823 0.00000 -0.03200
Pb1 -0.01892 0.00000 0.23798

strain zz -1%
b1 8×5×4 0.19684692 44.78258475 44.97943167
b2 8×5×4 0.80691416 36.63580877 37.44272293
b3 8×5×4 0.39368710 37.56516950 37.95885660
stress -0.5138 -0.4370 -2.8935 0.0000 -0.2882 0.0000
O1 -0.04118 -0.00001 -0.31072
O2 0.04234 0.00001 0.29502
O3 0.00307 0.00000 0.17720
O4 0.01860 0.00000 0.00533
Sr1 0.02733 0.00000 -0.00452
Ba1 -0.05869 0.00000 0.05966
Hg1 -0.01563 0.00000 0.04236
Pb1 0.02417 0.00000 -0.26434

strain yz +2%
b1 8×5×4 0.19685725 44.78258476 44.97944201
b2 8×5×4 0.80238082 36.63580877 37.43818959
b3 8×5×4 0.39088158 37.56516950 37.95605108
stress -0.0072 -0.0012 -0.0067 0.7226 0.0140 -0.1282
O1 -0.00139 -0.06179 0.00302
O2 0.00132 0.02426 -0.00363
O3 -0.00072 0.00639 -0.00106
O4 0.00163 0.00590 -0.00147
Sr1 0.00126 0.03238 -0.00301
Ba1 -0.00176 -0.04499 0.00092
Hg1 -0.00387 0.00450 0.00352
Pb1 0.00353 0.03335 0.00170

strain yz -2%
b1 8×5×4 0.19403179 44.78258476 44.97661655
b2 8×5×4 0.80238014 36.63580877 37.43818891
b3 8×5×4 0.39088142 37.56516950 37.95605092
stress -0.0072 -0.0012 -0.0067 -0.7226 0.0140 0.1283
O1 -0.00139 0.06178 0.00301
O2 0.00132 -0.02425 -0.00363
O3 -0.00072 -0.00639 -0.00106
O4 0.00164 -0.00590 -0.00147
Sr1 0.00127 -0.03238 -0.00301
Ba1 -0.00176 0.04499 0.00092
Hg1 -0.00387 -0.00450 0.00352
Pb1 0.00353 -0.03335 0.00170

strain xz +2%
b1 8×5×4 0.19570078 44.78258475 44.97828553
b2 8×5×4 0.80006458 36.63580877 37.43587334
b3 8×5×4 0.39139434 37.56516950 37.95656384
stress 0.2284 -0.1998 0.5123 0.0000 0.7216 0.0000
O1 -0.03654 -0.00001 0.10250
O2 -0.00117 0.00001 -0.11443
O3 0.06432 0.00000 -0.01257
O4 -0.03603 0.00000 -0.00631
Sr1 -0.03648 0.00000 -0.01852
Ba1 -0.02357 0.00000 0.05948
Hg1 0.01434 0.00000 0.04037
Pb1 0.05514 0.00000 -0.05054

strain xz -2%
b1 8×5×4 0.19518064 44.78258475 44.97776539
b2 8×5×4 0.80476038 36.63580877 37.44056914
b3 8×5×4 0.39035566 37.56516950 37.95552516
stress -0.2565 0.1730 -0.5535 0.0000 -0.7432 0.0000
O1 0.04016 -0.00001 -0.09866
O2 0.00178 0.00000 0.11258
O3 -0.07659 0.00000 0.00530
O4 0.04646 0.00000 0.00915
Sr1 0.04253 0.00000 0.01323
Ba1 0.01628 0.00000 -0.05856
Hg1 -0.02214 0.00000 -0.03485
Pb1 -0.04847 0.00000 0.05180

strain xy +2%
b1 8×5×4 0.20734810 44.78258476 44.98993286
b2 8×5×4 0.80226512 36.63580877 37.43807389
b3 8×5×4 0.39083172 37.56516950 37.95600122
stress -0.0429 -0.0517 -0.0146 -0.1287 0.0063 0.8486
O1 -0.00202 0.07137 0.00197
O2 -0.00075 -0.01423 -0.00339
O3 0.00244 -0.10363 -0.00157
O4 -0.00377 0.08665 -0.00079
Sr1 0.00288 -0.05497 -0.00318
Ba1 -0.00317 0.08344 0.00554
Hg1 -0.00338 0.00432 0.00287
Pb1 0.00777 -0.07295 -0.00146

strain xy -2%
b1 8×5×4 0.18349061 44.78258476 44.96607536
b2 8×5×4 0.80226542 36.63580877 37.43807419
b3 8×5×4 0.39083198 37.56516950 37.95600148
stress -0.0429 -0.0517 -0.0146 0.1287 0.0063 -0.8486
O1 -0.00202 -0.07138 0.00197
O2 -0.00075 0.01424 -0.00339
O3 0.00244 0.10363 -0.00157
O4 -0.00377 -0.08665 -0.00079
Sr1 0.00288 0.05497 -0.00318
Ba1 -0.00316 -0.08344 0.00554
Hg1 -0.00337 -0.00432 0.00287
Pb1 0.00777 0.07295 -0.00146
```

A change of one cycle is a polarisation of one electron's charge times that vector over the volume. For the strain zz the phases change by -0.00282, -0.00912, -0.00563 over 2%. Multiplying by the unstrained vectors, dividing by 153.63 Å³ and by the strain, and taking 1 e/Å² as 16.022 C/m² gives -0.096, 0.000, -0.278 C/m² along x, y and z. Here and below a 3×6 matrix has the polarisation along x, y and z as rows and the strains xx, yy, zz, yz, xz and xy as columns. With the atoms held, and averaged over the symmetry, the piezoelectric tensor e in C/m² is:

```
-0.016   0.180  -0.096   0.000   0.046   0.000
 0.000   0.000   0.000   0.028   0.000   0.237
 0.067   0.095  -0.278   0.000  -0.072   0.000
```

Real atoms don't stay put. The strain's forces on them, Λ, shift them by Φ⁻¹Λ, where Φ is the force constants, and the Born charges turn those shifts into a polarisation. The shifts, in Å for a strain of 1, are the following for one atom of each site, along x, y and z:

| Site | xx | yy | zz | yz | xz | xy |
| --- | --- | --- | --- | --- | --- | --- |
| O1 | 1.41 0.00 -0.62 | 1.07 0.00 -0.35 | 1.15 0.00 0.20 | 0.00 -0.83 0.00 | -1.18 0.00 0.81 | 0.00 0.98 0.00 |
| O2 | 0.11 0.00 -0.48 | -0.40 0.00 -0.10 | -0.05 0.00 -2.61 | 0.00 0.44 0.00 | 0.25 0.00 0.18 | 0.00 -0.40 0.00 |
| O3 | -1.49 0.00 0.95 | -1.65 0.00 0.77 | -0.55 0.00 0.41 | 0.00 0.02 0.00 | 1.15 0.00 -0.66 | 0.00 -1.07 0.00 |
| O4 | 0.04 0.00 -0.17 | 1.26 0.00 -0.60 | -1.06 0.00 0.88 | 0.00 0.30 0.00 | -0.04 0.00 -0.23 | 0.00 0.77 0.00 |
| Sr1 | 0.07 0.00 -0.93 | -0.22 0.00 0.08 | 0.32 0.00 -0.53 | 0.00 0.03 0.00 | -0.50 0.00 0.42 | 0.00 -0.20 0.00 |
| Ba1 | 0.10 0.00 0.98 | -0.09 0.00 -0.12 | 0.01 0.00 0.74 | 0.00 -0.37 0.00 | 0.22 0.00 -0.35 | 0.00 0.30 0.00 |
| Hg1 | 0.92 0.00 -0.61 | 0.29 0.00 -0.19 | 1.01 0.00 -1.26 | 0.00 -0.07 0.00 | -0.31 0.00 0.57 | 0.00 0.18 0.00 |
| Pb1 | -1.17 0.00 0.89 | -0.27 0.00 0.51 | -0.83 0.00 2.18 | 0.00 0.49 0.00 | 0.41 0.00 -0.74 | 0.00 -0.56 0.00 |

They add this to e, in C/m²:

```
-0.098  -0.186   0.175   0.000  -0.067   0.000
 0.000   0.000   0.000   0.014   0.000  -0.309
 0.069   0.011   0.590   0.000   0.007   0.000
```

So the whole tensor is:

```
-0.114  -0.005   0.079   0.000  -0.021   0.000
 0.000   0.000   0.000   0.042   0.000  -0.072
 0.137   0.105   0.311   0.000  -0.065   0.000
```

Its largest entry has a size of 0.31 ± 0.01 C/m². Worked out again, it changes by 0.002 with every frequency raised by 0.10%, as the tests moved the first frozen mode, with its noise added in quadrature; by 0.005 with the Born charges raised by the program's estimate of their error. In quadrature those give 0.005. With the field's response in HSE06 instead it is 0.32 C/m², which the error bar leaves out.

The same shifts lower the elastic constants by ΛᵀΦ⁻¹Λ/V, from a mean of 162.9 GPa for C₁₁, C₂₂ and C₃₃ with the atoms held to 98.0. At zero field, in GPa, they are:

```
 75.3   34.5   40.8    0.0   23.6    0.0
 34.5   83.7   42.4    0.0    5.0    0.0
 40.8   42.4  135.0    0.0   20.2    0.0
  0.0    0.0    0.0   31.0    0.0   -0.7
 23.6    5.0   20.2    0.0   23.0    0.0
  0.0    0.0    0.0   -0.7    0.0   25.2
```

The response to a stress is d = e C⁻¹, in pC/N:

```
-2.44   0.34   1.14   0.00   0.50   0.00
 0.00   0.00   0.00   1.30   0.00  -2.84
 3.48  -1.13   2.91   0.00  -8.70   0.00
```

Over all directions, the largest longitudinal coefficient, the charge on two faces for a force across them, is 6.1 ± 0.1 pC/N, along (-0.61, 0.00, 0.79). Worked out again, it changes by 0.05 with every frequency raised by 0.10%, as the tests moved the first frozen mode, with its noise added in quadrature; by 0.02 with the Born charges raised by the program's estimate of their error. In quadrature those give 0.05. With the field's response in HSE06 instead it is 6.5 pC/N, which the error bar leaves out. The strained cells' mesh, cutoff and step weren't tested, and aren't in these error bars. In Kelvin's form, which doubles the shear constants, the lowest eigenvalue of the elastic constants is 20.2 GPa.

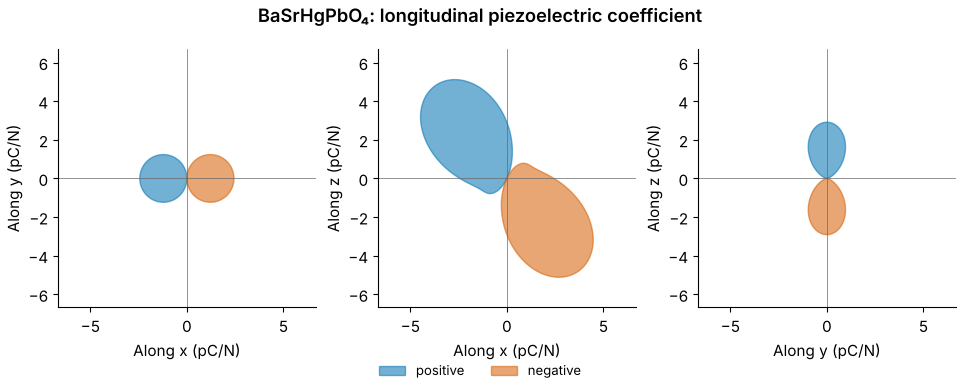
The longitudinal piezoelectric coefficient of polymorph F1 of BaSrHgPbO4 in the three Cartesian planes. The distance from the centre is its size along that direction, and the colour its sign. A plane that looks empty has almost none.

## Polarisation

The point group m is polar. A polarisation has a meaning only against a non-polar reference, and the nearest centrosymmetric arrangement that was found in this cell needs an atom to move by 1.08 Å, so none is given.

## Second harmonics

Third-order perturbation theory in r²SCAN gives the electrons' static second-order susceptibility, half of which is the second-harmonic tensor. In pm/V, with the harmonic's polarisation as rows and the pump's pairs xx, yy, zz, yz, xz and xy as columns, it returned the susceptibility:

```
 9.2545   5.1850   7.0932   0.0000  -3.9098   0.0000
 0.0000   0.0000   0.0000  -5.6885   0.0000   5.1850
-3.9098  -5.6885  15.3321   0.0000   7.0932   0.0000
```

Halved and averaged over the symmetry, that is:

```
 4.627   2.593   3.547   0.000  -1.955   0.000
 0.000   0.000   0.000  -2.844   0.000   2.593
-1.955  -2.844   7.666   0.000   3.547   0.000
```

The largest static second-harmonic coefficient is d₃₃ = 7.7 ± 0.6 pm/V, and the root mean square for a powder is 5.33. That error bar is the program's own bound. These are the limits at long wavelength. The indices' dispersion, which decides whether the phases can be matched, isn't included.

The error bars are numerical, and rounded up. They leave out the functional's own error, which is usually the larger, and all effects of temperature.

These are this log's own runs. The modes and the unstrained crystal's tensors are from those of the earlier logs, whose wall times name their builds.

```
Our DFT code, r²SCAN+rVV10, the stress and forces of a strained cell: 8 atoms (Cm at rest), 8×5×4 k-points, 500 eV, 32 s (median of 6 runs) on 16 CPU threads (Intel(R) Xeon(R) Processor @ 2.70GHz)
Our DFT code, r²SCAN+rVV10, the stress and forces of a strained cell: 8 atoms (Cm at rest), 8×5×4 k-points, 500 eV, 33 s (median of 6 runs) on 16 CPU threads (Intel(R) Xeon(R) Processor @ 2.30GHz)
```

## Limits

All values are at 0 K, for a single domain.
